# The orderings of Cs2SrRhCl7 on framework F2

The nominal charges in Cs2SrRhCl7 are Cs +1, Sr +2, Rh +3 and Cl -1. This lists ways in which its elements can be arranged on one framework, each relaxed, atoms and cell together. These energies come from a learned interatomic potential, not from DFT, and are for static structures at zero pressure.

Framework F2 was taken from state S6. In its cell of 44 atoms, Sr and Cs share sites, which gives 495 arrangements. With the shared sites taken as alike it has space group P1, and 1 symmetry operations map the cell on itself. Symmetry leaves 495 distinct ones, and all were relaxed. In 5 the atoms left the framework as they relaxed.

The mean cell, in Å and degrees: a 6.896, b 13.715, c 13.886, α 104.0, β 90.8, γ 90.1
Its other atoms, in fractional coordinates:
Rh 0.263 0.918 0.190
Rh 0.746 0.075 0.813
Rh 0.256 0.412 0.185
Rh 0.743 0.568 0.812
Cl 0.247 0.875 0.018
Cl 0.502 0.797 0.185
Cl 0.281 0.965 0.366
Cl 0.985 0.194 0.807
Cl 0.500 0.037 0.182
Cl 0.766 0.124 0.985
Cl 0.987 0.956 0.814
Cl 0.504 0.195 0.820
Cl 0.026 0.040 0.193
Cl 0.727 0.710 0.424
Cl 0.025 0.798 0.194
Cl 0.507 0.956 0.821
Cl 0.724 0.523 0.636
Cl 0.727 0.028 0.637
Cl 0.231 0.366 0.013
Cl 0.499 0.292 0.177
Cl 0.281 0.456 0.361
Cl 0.987 0.685 0.810
Cl 0.496 0.528 0.174
Cl 0.760 0.608 0.984
Cl 0.980 0.446 0.810
Cl 0.504 0.689 0.815
Cl 0.015 0.531 0.187
Cl 0.737 0.223 0.418
Cl 0.019 0.293 0.193
Cl 0.500 0.451 0.821
Cl 0.204 0.772 0.577
Cl 0.251 0.269 0.570
The shared sites:
1 0.272 0.702 0.353
2 0.723 0.281 0.644
3 0.282 0.205 0.349
4 0.746 0.782 0.648
5 0.755 0.869 0.002
6 0.248 0.118 0.002
7 0.246 0.028 0.648
8 0.763 0.958 0.356
9 0.756 0.369 0.993
10 0.255 0.624 0.003
11 0.240 0.528 0.648
12 0.758 0.456 0.352

Each line gives the elements on the shared sites in that order, the space group before relaxing if it isn't P1, the number of arrangements that symmetry makes the same as this one, the relaxed volume in Å³/atom, and the energy in meV per atom above the lowest state of Cs2SrRhCl7 that the search found. These are the 100 lowest of the 495, in no order.

Sr Sr Cs Sr Cs Cs Cs Cs Cs Sr Cs Cs, ×1, 28.76, +22.6
Cs Sr Sr Sr Cs Cs Cs Cs Cs Cs Cs Sr, ×1, 28.82, +23.6
Cs Cs Sr Sr Cs Cs Sr Cs Cs Cs Cs Sr, ×1, 29.07, +26.4
Sr Sr Cs Cs Cs Sr Cs Cs Sr Cs Cs Cs, ×1, 28.30, +29.1
Cs Cs Sr Sr Cs Sr Cs Cs Cs Cs Sr Cs, ×1, 28.77, +28.8
Cs Cs Sr Sr Cs Cs Cs Cs Sr Sr Cs Cs, ×1, 28.21, +30.9
Cs Cs Sr Sr Sr Cs Cs Cs Cs Cs Cs Sr, ×1, 28.75, +28.8
Sr Sr Cs Cs Cs Cs Cs Cs Cs Sr Sr Cs, ×1, 28.79, +30.7
Cs Sr Cs Cs Cs Cs Cs Sr Sr Cs Sr Cs, ×1, 28.92, +28.8
Sr Sr Cs Cs Sr Cs Sr Cs Cs Cs Cs Cs, ×1, 28.56, +30.2
Sr Cs Sr Sr Cs Cs Cs Sr Cs Cs Cs Cs, ×1, 28.95, +20.7
Cs Cs Sr Sr Cs Cs Cs Cs Sr Cs Sr Cs, ×1, 28.61, +30.6
Sr Sr Cs Sr Cs Cs Cs Cs Cs Cs Sr Cs, ×1, 28.80, +23.0
Sr Cs Sr Cs Cs Cs Cs Sr Cs Cs Sr Cs, ×1, 29.18, +31.5
Cs Cs Sr Cs Cs Cs Sr Cs Cs Sr Cs Sr, ×1, 28.78, +31.4
Cs Cs Sr Cs Cs Sr Cs Sr Cs Cs Sr Cs, ×1, 28.92, +28.8
Cs Cs Cs Sr Sr Cs Sr Cs Cs Cs Cs Sr, ×1, 28.94, +28.8
Sr Sr Cs Cs Cs Cs Cs Sr Cs Sr Cs Cs, ×1, 28.61, +31.3
Cs Cs Sr Sr Cs Sr Cs Sr Cs Cs Cs Cs, ×1, 28.76, +31.1
Sr Cs Sr Sr Cs Cs Cs Cs Cs Sr Cs Cs, ×1, 28.97, +19.6
Cs Cs Sr Sr Cs Cs Cs Sr Sr Cs Cs Cs, ×1, 28.57, +28.8
Sr Sr Cs Cs Cs Cs Cs Sr Cs Cs Sr Cs, ×1, 28.89, +27.8
Sr Sr Sr Cs Cs Cs Sr Cs Cs Cs Cs Cs, ×1, 28.83, +21.1
Sr Sr Sr Cs Sr Cs Cs Cs Cs Cs Cs Cs, ×1, 28.43, +22.7
Sr Cs Sr Sr Cs Cs Cs Cs Cs Cs Sr Cs, ×1, 29.02, +19.0
Sr Cs Cs Sr Cs Cs Sr Sr Cs Cs Cs Cs, ×1, 28.73, +32.0
Sr Sr Cs Sr Cs Cs Cs Sr Cs Cs Cs Cs, ×1, 28.90, +20.1
Sr Sr Sr Cs Cs Cs Cs Cs Sr Cs Cs Cs, ×1, 28.58, +25.3
Cs Cs Sr Sr Cs Cs Sr Sr Cs Cs Cs Cs, ×1, 28.77, +22.6
Cs Cs Sr Sr Sr Cs Cs Sr Cs Cs Cs Cs, ×1, 28.86, +31.4
Cs Sr Sr Cs Cs Cs Cs Sr Cs Cs Sr Cs, ×1, 28.66, +21.3
Cs Sr Sr Sr Cs Cs Cs Sr Cs Cs Cs Cs, ×1, 28.78, +24.1
Sr Cs Cs Cs Cs Sr Cs Sr Cs Cs Sr Cs, ×1, 28.78, +31.4
Sr Cs Sr Cs Cs Cs Cs Cs Cs Cs Sr Sr, ×1, 29.30, +31.3
Sr Cs Sr Sr Cs Cs Cs Cs Cs Cs Cs Sr, ×1, 28.98, +19.6
Sr Sr Sr Cs Cs Sr Cs Cs Cs Cs Cs Cs, ×1, 28.54, +22.8
Cs Cs Sr Sr Sr Cs Cs Cs Cs Cs Sr Cs, ×1, 28.66, +32.0
Sr Sr Cs Cs Cs Cs Cs Cs Cs Sr Cs Sr, ×1, 28.68, +30.4
Sr Sr Cs Cs Cs Cs Sr Cs Sr Cs Cs Cs, ×1, 28.61, +31.3
Sr Cs Cs Cs Cs Cs Sr Cs Cs Sr Cs Sr, ×1, 28.92, +28.8
Cs Sr Sr Sr Cs Cs Cs Cs Cs Cs Sr Cs, ×1, 28.86, +25.1
Cs Sr Sr Sr Cs Cs Cs Cs Cs Sr Cs Cs, ×1, 28.49, +25.9
Sr Sr Cs Sr Cs Cs Cs Cs Cs Cs Cs Sr, ×1, 28.78, +21.2
Cs Cs Sr Sr Sr Cs Cs Cs Cs Sr Cs Cs, ×1, 28.34, +30.8
Sr Sr Cs Cs Cs Cs Cs Cs Cs Cs Sr Sr, ×1, 28.72, +22.4
Cs Cs Sr Sr Cs Cs Cs Cs Sr Cs Cs Sr, ×1, 28.86, +26.2
Sr Sr Cs Cs Cs Sr Sr Cs Cs Cs Cs Cs, ×1, 28.76, +25.9
Cs Sr Sr Cs Cs Cs Cs Cs Cs Sr Sr Cs, ×1, 28.34, +31.9
Sr Sr Cs Cs Sr Sr Cs Cs Cs Cs Cs Cs, ×1, 28.20, +29.5
Sr Cs Cs Sr Cs Cs Sr Cs Cs Cs Cs Sr, ×1, 28.83, +25.3
Cs Cs Sr Sr Cs Cs Sr Cs Cs Sr Cs Cs, ×1, 28.70, +27.9
Sr Cs Sr Cs Cs Cs Sr Cs Cs Cs Cs Sr, ×1, 29.19, +31.6
Sr Cs Sr Cs Cs Sr Cs Cs Cs Cs Sr Cs, ×1, 28.48, +30.7
Sr Cs Sr Sr Cs Sr Cs Cs Cs Cs Cs Cs, ×1, 28.57, +20.3
Sr Sr Cs Cs Cs Sr Cs Sr Cs Cs Cs Cs, ×1, 28.56, +30.2
Sr Sr Sr Cs Cs Cs Cs Cs Cs Cs Cs Sr, ×1, 28.75, +23.2
Cs Cs Sr Sr Cs Cs Cs Sr Cs Cs Sr Cs, ×1, 29.06, +26.4
Sr Sr Cs Cs Cs Cs Cs Sr Sr Cs Cs Cs, ×1, 28.59, +29.0
Cs Sr Sr Cs Sr Cs Cs Sr Cs Cs Cs Cs, ×1, 28.35, +31.9
Sr Cs Sr Sr Cs Cs Cs Cs Sr Cs Cs Cs, ×1, 28.70, +18.5
Sr Sr Cs Sr Cs Sr Cs Cs Cs Cs Cs Cs, ×1, 28.69, +18.6
Sr Sr Cs Cs Cs Sr Cs Cs Cs Cs Sr Cs, ×1, 28.55, +28.4
Cs Cs Sr Sr Cs Sr Cs Cs Sr Cs Cs Cs, ×1, 28.32, +30.7
Sr Sr Cs Cs Cs Cs Sr Cs Cs Cs Cs Sr, ×1, 28.90, +27.8
Sr Sr Cs Cs Sr Cs Cs Cs Cs Cs Cs Sr, ×1, 28.54, +28.4
Cs Cs Sr Sr Cs Cs Cs Cs Cs Sr Sr Cs, ×1, 28.85, +26.2
Sr Sr Cs Cs Cs Cs Cs Cs Sr Sr Cs Cs, ×1, 28.50, +28.0
Sr Cs Cs Sr Cs Cs Cs Cs Cs Cs Sr Sr, ×1, 28.76, +32.1
Cs Cs Sr Sr Sr Cs Sr Cs Cs Cs Cs Cs, ×1, 28.74, +31.1
Sr Sr Cs Cs Cs Cs Cs Cs Sr Cs Sr Cs, ×1, 28.69, +30.4
Sr Sr Cs Sr Cs Cs Cs Cs Sr Cs Cs Cs, ×1, 28.53, +20.7
Cs Sr Sr Sr Sr Cs Cs Cs Cs Cs Cs Cs, ×1, 28.48, +27.6
Cs Sr Sr Sr Cs Cs Sr Cs Cs Cs Cs Cs, ×1, 28.80, +26.5
Cs Cs Sr Sr Cs Cs Cs Cs Cs Sr Cs Sr, ×1, 28.61, +30.6
Sr Sr Sr Cs Cs Cs Cs Sr Cs Cs Cs Cs, ×1, 28.77, +22.1
Cs Cs Cs Sr Cs Cs Cs Sr Sr Cs Sr Cs, ×1, 28.80, +31.5
Sr Cs Sr Cs Sr Cs Cs Sr Cs Cs Cs Cs, ×1, 29.33, +30.5
Sr Sr Cs Sr Cs Cs Sr Cs Cs Cs Cs Cs, ×1, 28.82, +21.9
Sr Sr Cs Sr Sr Cs Cs Cs Cs Cs Cs Cs, ×1, 28.99, +19.7
Cs Sr Sr Sr Cs Cs Cs Cs Sr Cs Cs Cs, ×1, 28.55, +27.0
Sr Cs Sr Cs Cs Cs Sr Sr Cs Cs Cs Cs, ×1, 29.31, +31.3
Cs Sr Sr Sr Cs Sr Cs Cs Cs Cs Cs Cs, ×1, 28.68, +28.7
Cs Cs Cs Sr Cs Sr Cs Sr Cs Cs Sr Cs, ×1, 29.03, +31.8
Sr Sr Cs Cs Cs Cs Cs Cs Sr Cs Cs Sr, ×1, 28.79, +30.7
Sr Sr Cs Cs Sr Cs Cs Cs Cs Sr Cs Cs, ×1, 28.30, +29.1
Cs Cs Sr Sr Cs Cs Cs Cs Cs Cs Sr Sr, ×1, 28.89, +19.6
Sr Sr Cs Cs Cs Cs Sr Cs Cs Sr Cs Cs, ×1, 28.59, +29.0
Cs Cs Sr Sr Sr Sr Cs Cs Cs Cs Cs Cs, ×1, 28.54, +30.2
Cs Sr Sr Cs Cs Cs Sr Cs Cs Cs Cs Sr, ×1, 28.70, +24.0
Sr Sr Cs Cs Cs Cs Sr Sr Cs Cs Cs Cs, ×1, 28.84, +18.9
Sr Sr Sr Cs Cs Cs Cs Cs Cs Cs Sr Cs, ×1, 28.78, +21.9
Sr Cs Sr Sr Sr Cs Cs Cs Cs Cs Cs Cs, ×1, 28.75, +22.7
Sr Cs Sr Sr Cs Cs Sr Cs Cs Cs Cs Cs, ×1, 28.98, +19.5
Sr Cs Cs Sr Cs Cs Cs Sr Cs Cs Sr Cs, ×1, 28.78, +27.3
Sr Sr Cs Cs Sr Cs Cs Sr Cs Cs Cs Cs, ×1, 28.76, +25.9
Sr Sr Sr Sr Cs Cs Cs Cs Cs Cs Cs Cs, ×1, 28.83, +7.2
Sr Cs Sr Cs Cs Cs Sr Cs Cs Sr Cs Cs, ×1, 28.48, +30.7
Sr Cs Sr Cs Cs Cs Cs Cs Sr Cs Cs Sr, ×1, 29.32, +30.4
Sr Sr Sr Cs Cs Cs Cs Cs Cs Sr Cs Cs, ×1, 28.27, +24.0
Cs Sr Cs Cs Sr Cs Sr Cs Cs Cs Cs Sr, ×1, 28.78, +31.4

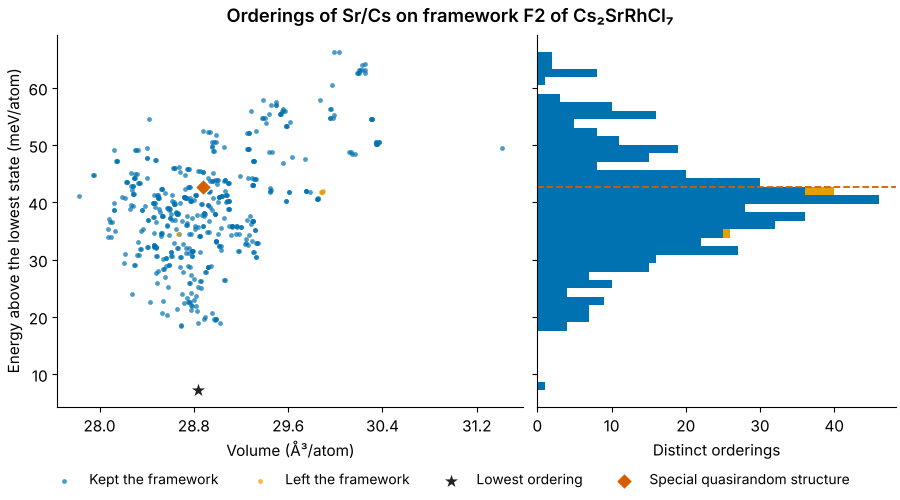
The 495 distinct orderings of Sr/Cs in the 44-atom cell of framework F2 lie from +7.2 to +66.3 meV/atom once relaxed. The special quasirandom structure lies at +42.7. The mean over all arrangements is +39.5. In 5 the atoms left the framework.
